# The statistical mechanics of Ba5MgZnFeAgBr18 (part 2 of 2)

The nominal charges in Ba5MgZnFeAgBr18 are Ba +2, Mg +2, Zn +2, Fe +2, Ag +2 and Br -1. This works out the orderings within each of its polymorphs, which polymorph is lowest at each temperature, and whether it would split into other compounds. These energies come from a learned interatomic potential, not from DFT, and are for static structures at zero pressure. Heights are in meV per atom above the lowest state that the search found. A structure is given by its space group, its conventional cell in Å and degrees, and one atom of each site, with its Wyckoff position and fractional coordinates. Wave vectors and meshes refer to the primitive cell that was calculated, which isn't always the one printed. An atom's neighbours are those within 1.2 times the distance of its nearest, with each distance scaled by the two atoms' covalent radii, and any within the sum of those radii.

## Framework F4

For F4 against temperature: the mean energy and the free energy of the arrangements (meV/atom above the lowest state, without vibrations), their entropy and heat capacity (k per atom), the lowest ordering's share, and the Warren–Cowley parameters of nearest shared sites (Mg-Fe, Mg-Zn, Mg-Ag, Fe-Zn, Fe-Ag, Zn-Ag), which are negative where unlike neighbours are commoner than by chance. Where the atoms' sizes differ much, that shell can miss the longer bonds, and since the parameters are normalised by the overall composition they can then pass their usual bounds. An ordering's symmetry copies count as arrangements here. A random arrangement's entropy is 0.145 k per atom.
100 K: E +31.6, F +31.6, S 0.000, C 0.000, lowest 100%, α 1.00 1.00 1.00 1.00 -4.33 -1.67; 100% has left the framework
200 K: E +31.6, F +31.6, S 0.000, C 0.000, lowest 100%, α 1.00 1.00 1.00 1.00 -4.33 -1.67; 100% has left the framework
300 K: E +31.6, F +31.6, S 0.000, C 0.000, lowest 100%, α 1.00 1.00 1.00 1.00 -4.33 -1.67; 100% has left the framework
450 K: E +31.7, F +31.6, S 0.001, C 0.004, lowest 100%, α 1.00 1.00 1.00 0.99 -4.33 -1.66; 100% has left the framework
600 K: E +31.8, F +31.6, S 0.003, C 0.017, lowest 98%, α 0.99 0.98 0.98 0.96 -4.28 -1.62; 100% has left the framework
750 K: E +32.2, F +31.5, S 0.010, C 0.043, lowest 92%, α 0.96 0.94 0.93 0.90 -4.15 -1.53; 99% has left the framework
900 K: E +32.9, F +31.4, S 0.020, C 0.074, lowest 82%, α 0.90 0.87 0.83 0.81 -3.93 -1.36; 97% has left the framework
1050 K: E +34.0, F +31.0, S 0.034, C 0.096, lowest 68%, α 0.81 0.79 0.69 0.70 -3.65 -1.16; 93% has left the framework; 2.2% rests on samples worth 3 independent ones
1200 K: E +35.3, F +30.5, S 0.047, C 0.103, lowest 55%, α 0.69 0.70 0.53 0.61 -3.36 -0.96; 89% has left the framework; 4.0% rests on samples worth 4 independent ones
1500 K: E +37.9, F +29.0, S 0.069, C 0.091, lowest 33%, α 0.50 0.57 0.26 0.50 -2.88 -0.66; 80% has left the framework; 8.4% rests on samples worth 6 independent ones
1800 K: E +40.0, F +27.0, S 0.084, C 0.075, lowest 20%, α 0.37 0.49 0.09 0.45 -2.54 -0.49; 72% has left the framework; 13% rests on samples worth 10 independent ones

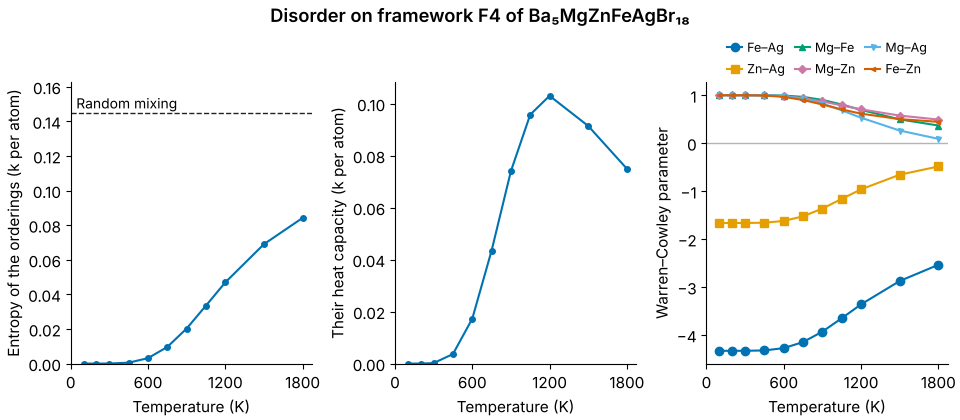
The orderings of framework F4 in equilibrium, without vibrations. Their entropy is 0.000 k per atom at 300 K and 0.020 at 900 K, against 0.145 for random mixing. A negative Warren–Cowley parameter means that unlike neighbours are commoner than by chance; up to 100% of the weight is on orderings that left the framework.

The lowest ordering of F4:
P1; a 8.909, b 9.662, c 23.016, α 100.5, β 92.9, γ 113.3
Ba 0.766 0.496 0.780
Ba 0.386 0.320 0.525
Ba 0.822 0.673 0.429
Ba 0.425 0.429 0.091
Ba 0.828 0.180 0.587
Ba 0.655 0.114 0.384
Ba 0.136 0.716 0.065
Ba 0.157 0.356 0.868
Ba 0.230 0.481 0.304
Ba 0.715 0.132 0.988
Mg 0.350 0.743 0.543
Mg 0.169 0.008 0.961
Zn 0.652 0.237 0.224
Zn 0.257 0.024 0.686
Fe 0.458 0.731 0.809
Fe 0.001 0.898 0.258
Ag 0.687 0.903 0.152
Ag 0.876 0.956 0.756
Br 0.587 0.694 0.724
Br 0.949 0.063 0.462
Br 0.834 0.207 0.154
Br 0.458 0.934 0.647
Br 0.181 0.570 0.771
Br 0.139 0.081 0.602
Br 0.436 0.339 0.388
Br 0.191 0.507 0.591
Br 0.835 0.413 0.316
Br 0.229 0.582 0.177
Br 0.631 0.369 0.643
Br 0.510 0.744 0.048
Br 0.101 0.367 0.008
Br 0.033 0.799 0.704
Br 0.518 0.988 0.840
Br 0.462 0.005 0.497
Br 0.452 0.345 0.218
Br 0.777 0.472 0.066
Br 0.514 0.987 0.245
Br 0.948 0.000 0.876
Br 0.131 0.820 0.330
Br 0.775 0.396 0.498
Br 0.571 0.754 0.357
Br 0.876 0.208 0.733
Br 0.166 0.607 0.443
Br 0.740 0.710 0.215
Br 0.620 0.710 0.541
Br 0.369 0.241 0.770
Br 0.815 0.373 0.893
Br 0.943 0.941 0.026
Br 0.191 0.753 0.927
Br 0.400 0.246 0.942
Br 0.130 0.973 0.178
Br 0.554 0.628 0.881
Br 0.979 0.122 0.310
Br 0.394 0.074 0.063
Ba has 8 or 9 Br at 3.09–3.78 Å; Mg has 5 Br at 2.52–2.81 Å; Zn has 4 Br at 2.39–2.49 Å; Fe has 4 Br at 2.29–2.38 Å; Ag has 4 Br at 2.58–2.88 Å.
Volume 32.81 Å³/atom. Energy +31.6 meV/atom.

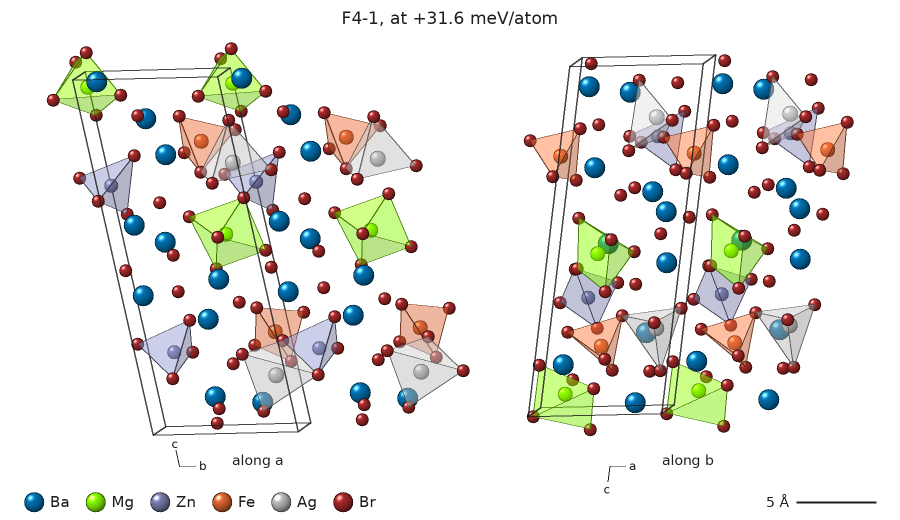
F4-1, at +31.6 meV/atom, seen along a (left) and along b (right), with its conventional cell outlined. Polyhedra are drawn round Mg, Zn, Fe and Ag, and the bonds of Ba are left out.

The special quasirandom structure of F4, relaxed:
P1; a 8.692, b 9.343, c 24.056, α 97.4, β 94.6, γ 115.1
Ba 0.806 0.508 0.770
Ba 0.316 0.328 0.523
Ba 0.836 0.685 0.439
Ba 0.558 0.487 0.117
Ba 0.742 0.116 0.575
Ba 0.564 0.048 0.384
Ba 0.189 0.722 0.059
Ba 0.283 0.452 0.885
Ba 0.175 0.452 0.282
Ba 0.765 0.119 0.954
Mg 0.261 0.071 0.973
Mg 0.300 0.107 0.679
Zn 0.506 0.763 0.795
Zn 0.948 0.815 0.260
Fe 0.560 0.284 0.260
Fe 0.872 0.997 0.764
Ag 0.715 0.990 0.178
Ag 0.266 0.722 0.552
Br 0.639 0.723 0.713
Br 0.913 0.067 0.454
Br 0.777 0.318 0.193
Br 0.427 0.912 0.646
Br 0.210 0.599 0.777
Br 0.085 0.055 0.594
Br 0.385 0.275 0.345
Br 0.126 0.484 0.605
Br 0.815 0.376 0.341
Br 0.269 0.591 0.170
Br 0.563 0.331 0.636
Br 0.603 0.817 0.078
Br 0.213 0.366 0.011
Br 0.077 0.889 0.728
Br 0.615 0.046 0.811
Br 0.344 0.964 0.494
Br 0.305 0.236 0.196
Br 0.829 0.429 0.046
Br 0.467 0.993 0.249
Br 0.025 0.071 0.863
Br 0.121 0.787 0.336
Br 0.677 0.348 0.488
Br 0.492 0.694 0.382
Br 0.898 0.212 0.710
Br 0.122 0.528 0.460
Br 0.650 0.599 0.261
Br 0.612 0.716 0.540
Br 0.401 0.307 0.770
Br 0.918 0.441 0.890
Br 0.973 0.904 0.998
Br 0.348 0.827 0.939
Br 0.483 0.252 0.923
Br 0.967 0.787 0.162
Br 0.661 0.697 0.868
Br 0.908 0.054 0.283
Br 0.431 0.108 0.069
Ba has 7 to 9 Br at 3.09–3.66 Å; Mg has 4 or 5 Br at 2.48–2.75 Å; Zn has 4 Br at 2.34–2.52 Å; Fe has 5 or 6 Br at 2.45–2.76 Å; Ag has 4 Br at 2.53–2.86 Å.
Volume 32.13 Å³/atom. Energy +51.1 meV/atom.

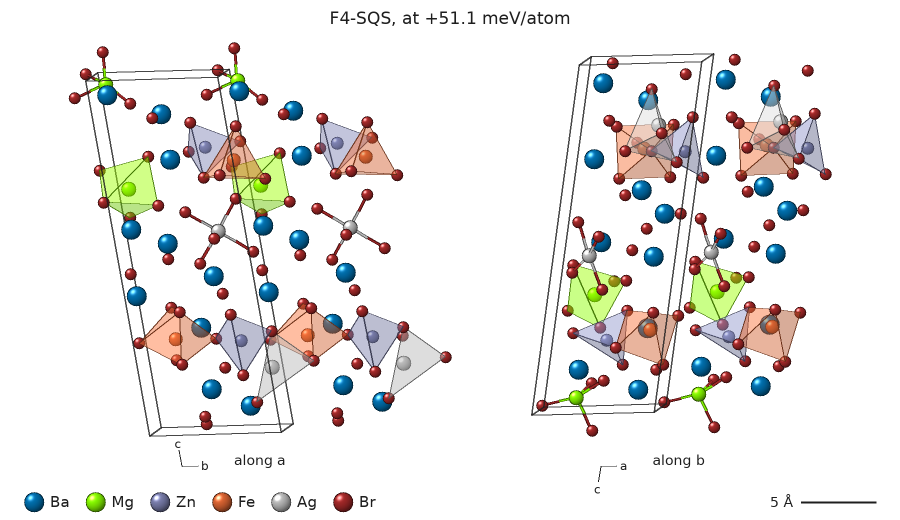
F4-SQS, at +51.1 meV/atom, seen along a (left) and along b (right), with its conventional cell outlined. Polyhedra are drawn round Mg, Zn, Fe and Ag where four to nine neighbours enclose it, and the bonds of Ba are left out.

## Competing phases

561 phases of these elements were relaxed in the same potential. They are known or predicted structures, some with an element swapped. The lowest mixture of them with the composition Ba5MgZnFeAgBr18, by shares of the atoms, with formation energies in eV per atom:
0.1481 of FeBr3 (R-3), -0.6772
0.0741 of AgBr (Fm-3m), -0.4620
0.4444 of BaBr2 (Pnma), -2.5846
0.2222 of BaZnBr4 (Pnna), -1.8427
0.1111 of MgBr2 (R-3m), -1.7650
The mixture's formation energy is -1.8888 and that of the lowest state of Ba5MgZnFeAgBr18 is -1.8519 eV per atom, so the crystal lies 36.9 meV/atom above the mixture at 0 K, without zero-point energy. At 0 K in this potential, Ba5MgZnFeAgBr18 is unstable against decomposition into FeBr3, AgBr, BaBr2, BaZnBr4 and MgBr2. A competing phase that the list lacks would raise that height.

Other phases, with the space group that each started in, its formation energy in eV per atom and its height in meV per atom above that mixture's plane, which isn't unique, as the mixture has fewer phases than elements:
FeBr2 (R-3m) -0.833, 0
FeBr2 (C2/m) -0.833, 0
FeBr2 (P-3m1) -0.833, 0
MgBr2 (P-3m1) -1.765, 0
FeBr3 (P312) -0.676, +1
FeBr2 (Fd-3m) -0.832, +1
ZnBr2 (P42/nmc) -1.099, +1
BaBr2 (P-62m) -2.582, +2
BaFe2Br8 (Pbca) -1.195, +2
ZnBr2 (I41/acd) -1.098, +2
ZnBr2 (I-42d) -1.098, +3
Ba2MgBr6 (P21/c) -2.306, +6
FeAgBr4 (P21/c) -0.599, +6
ZnBr2 (Pna21) -1.094, +7
BaBr2 (Fm-3m) -2.577, +8
BaZnBr4 (Pbcn) -1.832, +10
FeAgBr4 (P-42c) -0.590, +15
BaBr2 (P4/n) -2.568, +16
ZnAg2Br4 (Pmn21) -0.716, +20
MgBr2 (Pnma) -1.742, +23
Fe3Br8 (C2/m) -0.695, +25
MgFe2Br8 (C2/m) -0.934, +40
AgBr (P63mc) -0.421, +41
BaAg6Br8 (R-3) -0.843, +44
BaAgBr3 (C2/m) -1.689, +47
BaAg2Br4 (I-42d) -1.323, +49
FeBr3 (P21/c) -0.628, +49
BaAg4Br6 (I-42m) -0.988, +53
Ag5Br6 (C2/m) -0.386, +53
Fe5Br12 (P1) -0.704, +56
FeBr3 (P1) -0.621, +57
Ba2AgBr6 (P21/c) -1.773, +76
Ag3Br4 (C2/m) -0.336, +90
Ag3Br4 (I41/amd) -0.315, +111
Ag3Br5 (P-1) -0.285, +114
Ag5Br7 (P-1) -0.306, +114
BaAg7Br12 (Im-3) -0.623, +120
Ag2Br3 (Cm) -0.286, +126
BaBr4 (P-1) -1.509, +126
Ag2Br3 (C2/c) -0.279, +132
BaBr3 (P21/m) -1.854, +136
Ag2Br3 (R-3c) -0.265, +146
Ag5Br8 (C2/m) -0.256, +147
AgBr3 (R-3m) -0.166, +170
MgBr6 (P-1) -0.695, +181
AgBr2 (C2/m) -0.193, +185
FeBr4 (Pbca) -0.394, +190
AgBr7 (P-1) -0.070, +202
Br2 (Cmce) 0.000, +209
AgBr4 (C2/m) -0.090, +220
Br2 (Fddd) 0.056, +264
Ag2Br13 (P-1) 0.016, +293
Ag2Br (C2/m) -0.187, +360
Br2 (Immm) 0.234, +443
Ag (Fm-3m) 0.000, +715
Ag (P63/mmc) 0.001, +716
Ag (P63/mmc) 0.004, +720
ZnAg8 (I4/mmm) -0.018, +938
Br2 (Pm-3m) 0.758, +966
ZnAg7 (Fm-3m) -0.020, +967
Zn2Ag13 (P-1) 0.027, +1031
ZnAg6 (R-3m) 0.008, +1033
ZnAg5 (R32) -0.023, +1053
ZnAg5 (P-62m) -0.023, +1053
MgZnAg14 (Amm2) -0.030, +1081
Zn3Ag13 (Amm2) -0.028, +1094
MgAg8 (I4/mmm) -0.055, +1123
ZnAg4 (Immm) -0.026, +1123
BaAg13 (Fm-3c) -0.038, +1150
Zn2Ag7 (P-62m) -0.024, +1174
MgAg7 (Fm-3m) -0.053, +1182
BaAg12 (I4/mmm) -0.036, +1188
ZnAg3 (Cmce) -0.045, +1212
ZnAg3 (Pm-3m) -0.043, +1215
ZnAg3 (P63/mmc) -0.040, +1217
ZnAg3 (I4/mmm) -0.040, +1218
BaAg11 (I41/amd) -0.045, +1222
MgAg6 (R-3m) -0.040, +1270
Zn2Ag5 (C2/c) -0.042, +1293
Zn3Ag7 (C2/m) -0.049, +1317
MgAg5 (P-62m) -0.079, +1330
MgAg5 (R32) -0.076, +1332
Ba2Ag17 (R-3m) -0.073, +1340
MgZn2Ag9 (P4/mmm) -0.069, +1355
ZnAg2 (P-62m) -0.071, +1367
ZnAg2 (Cmcm) -0.053, +1385
ZnAg2 (Immm) -0.053, +1385
ZnAg2 (C2/c) -0.048, +1390
Mg3Ag13 (P4mm) -0.096, +1399
MgZnAg6 (P4/mmm) -0.080, +1426
MgAg4 (I4/m) -0.103, +1444
Zn3Ag5 (P4/mmm) -0.057, +1472
BaZn2Ag10 (Fmmm) -0.073, +1486
Mg2ZnAg9 (P4/mmm) -0.095, +1494
Mg3ZnAg12 (P4/mmm) -0.102, +1529
Zn2Ag3 (Fdd2) -0.052, +1531
BaZn2Ag9 (I41/amd) -0.092, +1537
Mg2Ag7 (Cmcm) -0.102, +1538
MgAg4 (R-3m) -0.009, +1539
MgZn6Ag12 (R-3) -0.071, +1548
Mg4ZnAg15 (P4/mmm) -0.106, +1550
Zn5Ag7 (C2/m) -0.049, +1570
Ba2Zn2Ag15 (R-3m) -0.069, +1572
Zn3Ag4 (I4/mmm) -0.046, +1599
MgAg3 (Cmcm) -0.132, +1623
MgAg3 (I4/mmm) -0.129, +1626
Zn4Ag5 (Immm) -0.052, +1627
MgAg3 (P63/mmc) -0.128, +1628
BaZn3Ag9 (C2/m) -0.093, +1632
MgAg3 (Pm-3m) -0.123, +1633
BaAg5 (P6/mmm) -0.128, +1690
Zn5Ag6 (C2/m) -0.004, +1697
MgZn3Ag6 (P21/m) -0.084, +1698
MgZn4Ag7 (P-1) -0.083, +1702
Mg3Ag8 (C2/m) -0.134, +1716
ZnAg (Pm-3m) -0.075, +1724
ZnAg (P1) -0.063, +1736
ZnAg (P-6m2) -0.054, +1746
Ba2Mg2Ag15 (R-3m) -0.097, +1753
Mg2ZnAg6 (P42/mnm) -0.125, +1756
BaZn4Ag8 (I4/mmm) -0.103, +1789
Mg2Ag5 (C2/c) -0.115, +1790
Zn7Ag6 (R-3m) -0.052, +1831
BaMg2Ag9 (I41/amd) -0.113, +1848
Zn6Ag5 (C2/m) -0.034, +1864
MgZnAg3 (P-1) -0.117, +1865
Zn5Ag4 (I4/mmm) -0.055, +1865
MgZn5Ag6 (Immm) -0.097, +1869
Ba2Zn5Ag12 (R-3m) -0.109, +1874
Zn4Ag3 (P63/m) -0.062, +1892
Mg2ZnAg5 (Pbam) -0.129, +1898
MgZn4Ag5 (P4/mmm) -0.098, +1901
Zn7Ag5 (C2/m) -0.051, +1929
MgZn3Ag4 (P4/mmm) -0.108, +1941
BaAg4 (C2/m) -0.090, +1949
BaZn5Ag7 (Imm2) -0.105, +1953
MgAg2 (Cmcm) -0.140, +1963
MgAg2 (C2/m) -0.138, +1964
MgAg2 (C2/c) -0.136, +1966
MgZn6Ag6 (Immm) -0.067, +1970
Zn3Ag2 (C2/m) -0.047, +1970
Zn8Ag5 (I-43m) -0.064, +1986
Mg3Zn2Ag7 (I4/mmm) -0.130, +1987
Ba3Ag11 (Immm) -0.136, +1998
MgZn2Ag3 (Cmmm) -0.113, +2019
Zn5Ag3 (Cmmm) -0.050, +2021
Mg3ZnAg6 (P21/m) -0.135, +2046
Ba2Ag7 (R-3m) -0.129, +2058
MgZn4Ag4 (I4/mmm) -0.083, +2059
Ba2Ag7 (Cmcm) -0.119, +2067
Fe (Im-3m) 0.000, +2082
Fe (I4/mmm) 0.000, +2082
Fe (Fmmm) 0.000, +2082
Zn2Ag (Cmcm) -0.062, +2099
Zn2Ag (Fd-3m) -0.040, +2121
Mg3Ag5 (P4/mmm) -0.154, +2121
Zn2Ag (P63/mmc) -0.030, +2131
MgZn3Ag3 (P63/m) -0.102, +2138
MgZnAg2 (Fm-3m) -0.150, +2148
ZnFe8 (I4/mmm) 0.017, +2188
Zn7Ag3 (C2/m) -0.036, +2198
ZnFe7 (I4/mmm) 0.016, +2199
Mg2Zn5Ag5 (C2/m) -0.098, +2214
Mg2Ag3 (I4/mmm) -0.163, +2217
Zn5Ag2 (C2/m) -0.037, +2227
BaAg3 (R-3m) -0.141, +2229
ZnFe5 (Cmmm) 0.018, +2234
Fe (Fm-3m) 0.152, +2234
MgZn4Ag3 (Immm) -0.083, +2237
Mg2Zn3Ag4 (C2/m) -0.120, +2243
Zn3Fe13 (Amm2) 0.022, +2254
Zn8Ag3 (C2/m) -0.034, +2259
Zn3Ag (P63/mmc) -0.053, +2289
ZnFe3 (Cmmm) 0.013, +2296
ZnFe3 (Pm-3m) 0.021, +2303
Zn3Ag (P-6m2) -0.038, +2304
Mg2ZnAg3 (Cmmm) -0.154, +2310
Zn3Ag (Pm-3n) -0.030, +2312
ZnFe3 (I4/mmm) 0.041, +2324
Mg3Ag4 (I4/mmm) -0.173, +2326
BaZn2Ag3 (Cmcm) -0.195, +2347
Zn7Ag2 (Cmcm) -0.053, +2349
Ba2Ag2Br (R-3m) -0.904, +2358
Ba3Ag8 (Immm) -0.162, +2359
ZnFe2 (P-3m1) 0.016, +2365
Mg3ZnAg4 (I4/mmm) -0.171, +2376
Ba3Ag8 (Im-3m) -0.131, +2390
Zn3Fe5 (Cmmm) 0.012, +2395
BaZn9Ag4 (I4/mcm) -0.177, +2405
Mg4ZnAg5 (P4/mmm) -0.175, +2422
Zn2Fe3 (P-1) 0.029, +2432
Zn4Ag (Immm) -0.018, +2433
Mg4Ag5 (P63/mcm) -0.130, +2435
Zn4Fe5 (I4/mmm) 0.010, +2448
Mg5ZnAg6 (Immm) -0.179, +2451
MgZn8Ag3 (P3m1) -0.056, +2452
Zn13Ag3 (Amm2) -0.008, +2470
ZnFe (P4/mmm) -0.006, +2478
Zn5Ag (P-62m) -0.043, +2480
Zn5Ag (Amm2) -0.037, +2486
Zn5Fe4 (I4/mmm) 0.003, +2531
Zn4Fe3 (P63/m) 0.013, +2553
Zn3Fe2 (I4/mmm) -0.006, +2557
Zn5Fe3 (Cmmm) -0.006, +2578
MgAg (Pm-3m) -0.202, +2594
MgAg (P4/mmm) -0.202, +2594
Zn9Fe4 (I-43m) -0.035, +2603
Zn2Fe (Cmcm) -0.011, +2606
Zn7Ag (Fm-3m) 0.008, +2621
Zn8Ag (C2/m) 0.005, +2648
Zn3Fe (Pm-3m) -0.025, +2658
Zn5Fe2 (P4/mbm) 0.007, +2662
MgAg (Cmcm) -0.128, +2668
Zn10Fe3 (Fmm2) -0.029, +2670
BaMg2Ag4 (I4/mmm) -0.171, +2679
MgZnAg (Imma) -0.145, +2680
Zn3Fe (I4/mmm) -0.001, +2683
BaAg2 (Imma) -0.238, +2684
BaAg2 (P6/mmm) -0.237, +2685
Zn3Fe (P63/mmc) 0.022, +2706
BaZn3Ag2 (Cmcm) -0.184, +2719
MgZnAg (Immm) -0.102, +2724
BaZnAg2 (R-3m) -0.185, +2728
MgZn2Ag (Pmmn) -0.112, +2729
BaZn2Ag2 (I4/mmm) -0.177, +2730
Zn13Fe3 (Amm2) 0.002, +2736
Zn15Ag (P-6m2) -0.012, +2736
Zn11Fe2 (I-43m) -0.020, +2741
Zn5Fe (Cmmm) 0.000, +2750
Zn11Ag (I41/amd) 0.059, +2762
Zn22Fe3 (C2/m) -0.024, +2764
MgZn4Ag (F-43m) -0.080, +2775
Zn6Fe (Fm-3m) 0.006, +2776
Zn7Fe (Fm-3m) 0.006, +2791
Mg6ZnAg5 (P2/m) -0.181, +2796
Zn13Fe (C2/m) -0.028, +2800
Mg5ZnAg4 (P4/mmm) -0.177, +2836
Mg6Ag5 (Immm) -0.147, +2838
Zn15Fe (P-6m2) 0.006, +2840
Zn (P63/mmc) 0.000, +2884
Mg5Ag4 (P63/mcm) -0.138, +2889
Zn (R-3m) 0.007, +2892
Zn13Fe (C2/m) 0.065, +2892
Mg4ZnAg3 (R-3m) -0.168, +2899
Zn (Fm-3m) 0.026, +2911
Mg4Ag3 (I4/mmm) -0.170, +2923
Mg3Zn7Ag2 (R-3m) -0.097, +2924
Mg3Zn5Ag2 (P-1) -0.099, +2949
Ba3Ag5 (Cmcm) -0.230, +2968
Mg3ZnAg2 (Cmmm) -0.160, +2998
BaZn13 (Fm-3c) -0.188, +3015
BaMg2Ag3 (Cmcm) -0.179, +3027
Mg2Zn3Ag (R-3m) -0.145, +3042
MgZn12 (I4/mmm) 0.012, +3050
MgZn13 (Fm-3c) 0.025, +3051
Ba2ZnAg3 (Fmmm) -0.231, +3052
Mg3Ag2 (I4/mmm) -0.158, +3055
BaZn11 (I41/amd) -0.183, +3073
Mg3Zn8Ag (P3m1) -0.101, +3101
Mg2Zn17 (R-3m) 0.007, +3101
Ba3Zn4Ag4 (Immm) -0.200, +3110
MgZn8 (I4/mmm) 0.004, +3110
Mg2Zn11 (Pm-3) -0.056, +3135
Ba2Ag3 (Cmcm) -0.224, +3139
Mg8Ag5 (I-43m) -0.114, +3162
Ba3Zn2Ag4 (C2/m) -0.230, +3174
Mg5Ag3 (I4/mcm) -0.131, +3185
Ba2Zn17 (R-3m) -0.160, +3193
MgZn5 (P-62m) -0.019, +3198
MgZn5 (C2/m) -0.019, +3198
BaMgAg2 (R-3m) -0.211, +3200
Mg2ZnAg (Pmmm) -0.136, +3202
Mg2ZnAg (Fm-3m) -0.127, +3211
MgZn5 (Pnma) -0.005, +3212
Ba2Zn2Br (R-3m) -0.917, +3213
Mg5Ag3 (I4/mcm) -0.096, +3220
MgZn5 (P6/mmm) 0.004, +3221
Mg3Zn11 (Immm) -0.030, +3282
Mg2Zn7 (R-3m) -0.044, +3283
MgZn3 (C2/m) -0.065, +3317
Ba3Ag4 (C2/m) -0.227, +3326
MgZn3 (P63/mmc) -0.053, +3329
Mg2Ag (Fd-3m) -0.142, +3348
Ba2Zn3Ag2 (C2/m) -0.187, +3350
Mg2Ag (Cmcm) -0.128, +3361
Mg2Ag (C2/m) -0.128, +3362
Mg2Ag (Pnma) -0.125, +3365
Ba2Mg5Ag5 (Pmmm) -0.170, +3383
BaZn5 (Cmcm) -0.230, +3396
BaZn5 (Pnma) -0.230, +3397
Mg2Zn5 (Ibam) -0.055, +3398
Ba2Mg2Zn15 (R-3m) -0.161, +3402
BaZnAg (P-6m2) -0.226, +3419
BaMg6Ag4 (P-6m2) -0.159, +3428
MgZn2 (P63/mmc) -0.120, +3428
BaZnAg (C2/m) -0.212, +3433
MgZn2 (Fd-3m) -0.109, +3439
BaZn5 (P6/mmm) -0.181, +3446
MgZn2 (Imma) -0.077, +3472
Mg4Zn7 (C2/m) -0.114, +3495
Ba5Ag6 (Cmmm) -0.223, +3502
BaMg2Ag2 (I4/mmm) -0.187, +3517
Mg7Ag3 (C2/m) -0.099, +3529
Mg7Ag3 (P63mc) -0.079, +3550
Ba2ZnAg2 (C2/m) -0.218, +3579
Ba2Mg12Ag7 (P-6) -0.144, +3580
BaMg4Zn9 (I4/mcm) -0.181, +3590
BaZn4 (I4/mmm) -0.183, +3592
Mg5Ag2 (Ibam) -0.095, +3593
Mg2Zn3 (Cmce) -0.066, +3615
Ba3ZnAg3 (C2/m) -0.220, +3642
BaMg8Ag4 (I4/mmm) -0.129, +3656
Ba3Mg2Ag4 (C2/m) -0.184, +3663
Ba2Mg5Ag4 (Fmmm) -0.144, +3667
Ba3Zn4Ag2 (C2/m) -0.212, +3674
Ba3Zn11 (Immm) -0.163, +3675
Mg21Zn25 (R-3c) -0.102, +3693
Mg5Zn6 (Cmmm) -0.080, +3710
BaMg3Ag2 (P6/mmm) -0.182, +3718
Mg6Zn7 (R-3m) -0.083, +3721
Mg3Ag (P63cm) -0.105, +3731
Mg3Ag (P-3c1) -0.105, +3732
Ba2Mg5Zn12 (R-3m) -0.135, +3742
Mg4ZnAg (I422) -0.096, +3756
Mg3Ag (P63/mmc) -0.079, +3758
Mg54Ag17 (Immm) -0.102, +3778
MgZn (Fd-3m) -0.093, +3788
MgZn (Cmcm) -0.087, +3794
BaAg (Pnma) -0.231, +3795
BaAg (Pnma) -0.230, +3796
BaAg (Cmcm) -0.229, +3796
Ba2Zn3Ag (Fmmm) -0.207, +3800
Ba2MgZn7 (P-4m2) -0.170, +3804
BaZn3 (Pmmn) -0.191, +3806
Ba3Zn3Ag2 (Cmcm) -0.203, +3808
MgZn (R-3m) -0.061, +3820
MgZn (P63/mmc) -0.058, +3823
Ba3Mg4Ag4 (Immm) -0.182, +3852
BaZn3 (P63/mmc) -0.145, +3852
BaMg4Ag2 (P42/mnm) -0.175, +3864
Mg7Ag2 (P-3m1) -0.055, +3897
Mg26Ag7 (Fm-3) -0.092, +3902
Ba3Zn8 (Immm) -0.191, +3908
Mg6Zn5 (C2/m) -0.040, +3931
Ba3MgAg3 (C2/m) -0.202, +3945
Ba3Zn2Ag2 (Immm) -0.205, +3968
Mg4Zn3 (P6/mmm) -0.053, +3970
Mg5Zn4 (C2/m) -0.017, +3974
Mg4Ag (I4/m) -0.058, +3987
BaMg9Ag3 (C2/m) -0.114, +3991
Ba2MgAg2 (C2/m) -0.194, +4001
BaMg5Ag2 (Immm) -0.141, +4003
Mg3Zn2 (P42/mnm) -0.076, +4004
Mg7Zn5 (C2/m) -0.029, +4018
BaMg6Zn6 (Immm) -0.126, +4020
BaMgZn3 (P42/mmc) -0.150, +4023
Mg3Zn2 (Immm) -0.044, +4036
Ba2Zn2Ag (C2/m) -0.193, +4038
Mg13Ag3 (Amm2) -0.033, +4064
Ba3Mg7Ag4 (C2/m) -0.144, +4070
Mg5Zn3 (P63/mcm) -0.056, +4074
Mg9Fe4 (I-43m) 0.061, +4078
Ba4ZnAg3 (Pmm2) -0.211, +4086
Mg5Zn3 (I4/mcm) -0.042, +4088
Ba3Mg3Zn8 (Immm) -0.166, +4100
Ba3MgZn7 (Cmcm) -0.163, +4117
Ba2Mg3Zn6 (Cmmm) -0.119, +4118
BaMg2Zn3 (Cmcm) -0.169, +4121
BaMgAg (Pnma) -0.184, +4125
Mg5Ag (P-62m) -0.038, +4146
Mg5Ag (Cm) -0.035, +4148
Mg2Zn (I4/mcm) -0.063, +4150
BaMg4Zn4 (P42/nmc) -0.112, +4153
Mg5Ag (R32) -0.029, +4154
Ba6Ag5 (Immm) -0.167, +4159
Mg2Zn (Pnma) -0.051, +4162
BaZn2 (C2/c) -0.202, +4166
BaZn2 (Imma) -0.202, +4166
BaZn2 (P6/mmm) -0.194, +4175
Mg2Zn (I4/mmm) -0.033, +4180
BaMg7Zn5 (Imm2) -0.115, +4184
Mg2Zn (Cmcm) -0.028, +4185
BaZn2 (P63/mmc) -0.180, +4188
Ba3ZnAg2 (Pnma) -0.186, +4200
Ba5Ag4 (Pnma) -0.190, +4203
Ba2Mg3Ag2 (C2/m) -0.172, +4219
BaMg6Zn4 (P-6m2) -0.139, +4237
Mg7Zn3 (C2/m) -0.027, +4252
BaMg9Ag2 (I41/amd) -0.127, +4262
Ba5MgAg4 (P4/mmm) -0.173, +4269
BaMg2Ag (Cmcm) -0.179, +4273
Mg5Zn2 (C2/c) -0.028, +4279
Ba3Zn3Ag (C2/m) -0.182, +4300
Mg13Ag2 (P-1) -0.020, +4302
Ba2Mg5Zn5 (Pmmm) -0.150, +4306
Mg3Zn (Cmcm) -0.045, +4334
Ba2Mg12Zn7 (P-6) -0.107, +4340

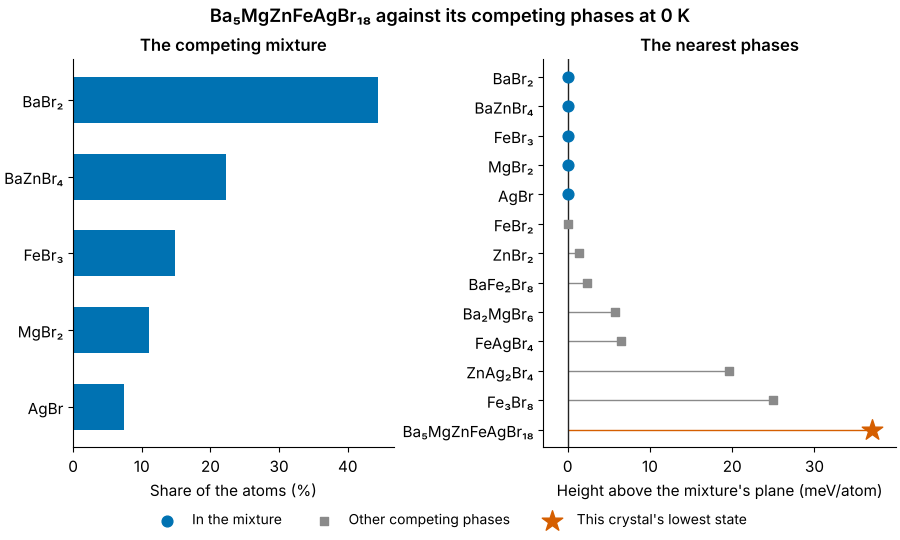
At 0 K the lowest state of Ba5MgZnFeAgBr18 lies 36.9 meV/atom above the lowest mixture of the competing phases that were tried, which by shares of the atoms is 44% BaBr2, 22% BaZnBr4, 15% FeBr3, 11% MgBr2 and 7.4% AgBr. On the right, the lowest form of each nearby phase is set against a plane through the mixture's energies. With fewer phases than elements that plane isn't unique, so the other phases' heights depend on its choice.

## The polymorphs against temperature

A polymorph is one ordered structure, or one framework with all its orderings, and states of nearly the same structure count as one. Its free energy is its static energy, with the free energy of its own orderings if it has any, plus harmonic vibrations, which for a framework are interpolated between those of up to three orderings. The symmetry copies of a framework's lowest ordering don't count as entropy in it, though some may remain where its symmetry wasn't found. Polymorphs don't mix: at each temperature the crystal takes the one of lowest free energy. The harmonic estimate flatters floppy frameworks, above all when hot, and knows nothing of melting. Orderings are worked out for only a few frameworks at most, so any other polymorph has no entropy of mixing, and its free energy is an upper bound.

The polymorphs in order of free energy at 300 K, with the space group (at a tolerance of its own, so it can differ from the other tables') and the volume in Å³/atom of the lowest state, and the energy in meV per atom above the products: static, and then the free energy at 100, 300, 600 and 900 K:
F1, P1, 30.49: +36.9; +36.2, +36.1, +35.5, +42.0 (orderings of one framework, which takes in F3)
S23, P1, 30.77: +41.2; +40.1, +39.2, +37.8, +44.2
F2, P1, 31.08: +39.6; +39.1, +39.4, +40.1, +48.2 (orderings of one framework)
S40, P1, 31.29: +41.6; +40.9, +39.4, +36.9, +42.2 (its lowest state is S27)
S32, P1, 31.12: +41.9; +40.6, +39.4, +37.5, +43.3
S58, P1, 30.94: +43.3; +42.3, +41.4, +40.1, +46.6
F2-5, P1, 30.90: +41.5; +41.0, +41.5, +42.9, +51.9 (its lowest state is S25; vibrations borrowed from the most alike state)
S28, P1, 31.12: +41.6; +41.3, +41.9, +42.6, +51.2
S48, P1, 31.43: +42.9; +42.2, +41.9, +41.5, +48.8
S69, P1, 30.79: +44.0; +43.0, +42.0, +40.6, +46.9
S43, P1, 31.07: +42.4; +41.9, +42.3, +42.8, +51.0
S47, P1, 30.94: +42.9; +42.2, +42.3, +42.4, +50.2
S88, P1, 31.40: +44.7; +43.5, +42.4, +40.6, +46.5
S70, P1, 31.00: +44.0; +43.0, +42.5, +41.5, +48.2
S114, P1, 30.77: +45.9; +44.5, +43.1, +40.9, +46.5
S56, P1, 31.05: +43.2; +42.7, +43.2, +43.8, +52.1
S121, P1, 30.51: +46.1; +44.6, +43.2, +40.9, +46.3
S147, P1, 31.21: +47.0; +45.2, +43.3, +40.2, +44.9
S104, P1, 31.95: +45.5; +44.4, +43.3, +41.7, +47.8
S193, P1, 32.30: +48.0; +46.1, +43.4, +39.4, +43.1
S135, P1, 30.80: +46.7; +45.4, +43.9, +41.5, +47.0
S361, P1, 31.50: +50.5; +48.8, +46.2, +42.4, +46.2 (its lowest state is S348)
S442, P1, 32.63: +51.6; +49.7, +47.0, +42.8, +46.5
S388, P1, 32.15: +51.0; +49.4, +47.2, +43.9, +48.3
S337, P1, 33.00: +50.3; +49.1, +48.2, +46.7, +52.9
S583, P1, 31.95: +53.4; +51.7, +49.3, +45.7, +49.9
F4-1, P1, 32.81: +68.6; +66.5, +63.3, +58.5, +61.9 (vibrations borrowed from the most alike state)

Would Ba5MgZnFeAgBr18 split into other compounds? At each temperature in K, its lowest polymorph, that polymorph's free energy in meV per atom above the products', so that it splits where this is positive, and the reaction:
0 (static): S1, +36.9; Ba5MgZnFeAgBr18 → FeBr3 + AgBr + 4 BaBr2 + BaZnBr4 + MgBr2
100: F1, +36.2; 2 Ba5MgZnFeAgBr18 → 2 MgBr2 + 2 AgBr + 7 BaBr2 + 2 BaZnBr4 + BaFe2Br8
200: F1, +36.2; 2 Ba5MgZnFeAgBr18 → 2 MgBr2 + 2 AgBr + 7 BaBr2 + 2 BaZnBr4 + BaFe2Br8
300: F1, +36.1; 2 Ba5MgZnFeAgBr18 → 2 MgBr2 + 2 AgBr + 7 BaBr2 + 2 BaZnBr4 + BaFe2Br8
450: F1, +35.9; 2 Ba5MgZnFeAgBr18 → 2 MgBr2 + 2 AgBr + 7 BaBr2 + 2 BaZnBr4 + BaFe2Br8
600: F1, +35.5; 2 Ba5MgZnFeAgBr18 → 2 MgBr2 + 2 AgBr + 7 BaBr2 + 2 BaZnBr4 + BaFe2Br8
750: F1, +36.8; 2 Ba5MgZnFeAgBr18 → 2 MgBr2 + 2 AgBr + 8 BaBr2 + 2 BaZnBr4 + Fe2Br6 (gas)
900: F1, +42.0; 2 Ba5MgZnFeAgBr18 → 2 MgBr2 + 2 AgBr + 10 BaBr2 + 2 ZnBr2 (gas) + Fe2Br6 (gas)

In this potential, at 100, 200, 300, 450 and 600 K Ba5MgZnFeAgBr18 is unstable, and would split into AgBr, BaBr2, BaFe2Br8, BaZnBr4 and MgBr2; at 750 K it is unstable, and would split into AgBr, BaBr2, BaZnBr4, MgBr2 and Fe2Br6 gas; at 900 K it is unstable, and would split into AgBr, BaBr2, MgBr2, Fe2Br6 gas and ZnBr2 gas. The products are the lowest mixture of the competing phases at each temperature, as ordered harmonic solids or ideal gases at 1 bar. There are no liquids, so a temperature at which a gas appears is rough. They form no solid solutions, which flatters a hot crystal. Nothing here says how fast it would split. Among the products at 0 K, BaZnBr4 and MgBr2 came from a known structure with an element swapped.

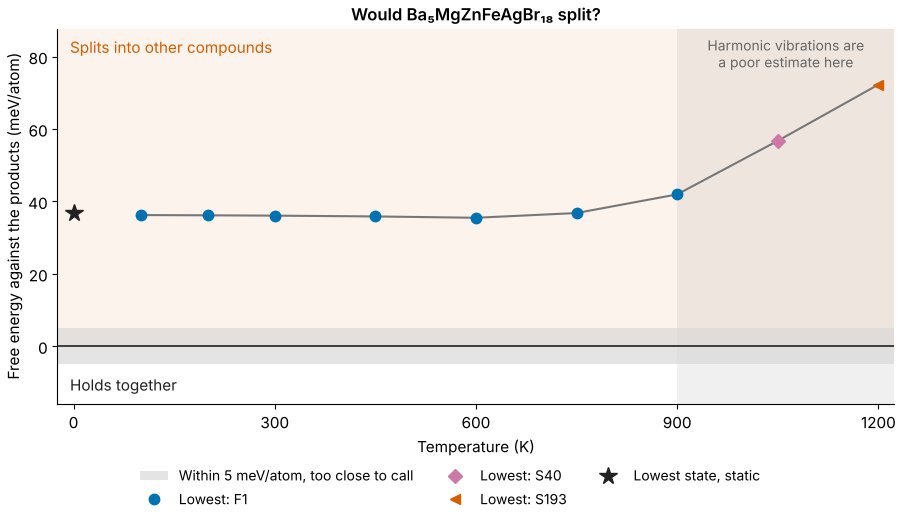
The free energy of the lowest polymorph against the lowest products at each temperature, in the learned potential with harmonic vibrations on both sides. It lies at +36.1 meV/atom at 300 K and +42.0 at 900 K. The products are AgBr, BaBr2, BaFe2Br8, BaZnBr4 and MgBr2 at 300 K, and AgBr, BaBr2, MgBr2, Fe2Br6 gas and ZnBr2 gas at 900 K. By 1200 K they are AgBr, BaBr2, MgBr2, FeBr3 gas and ZnBr2 gas. They form no solid solutions, and nothing is allowed to melt.
